# Isotope shifts of the vibrations: BeCr2Pt2F12, polymorph S10

The nominal charges in BeCr2Pt2F12 are Be +2, Cr +3, Pt +2 and F -1.

The modes are from r²SCAN+rVV10 with a Hubbard U of 3.2 eV on Cr and 3.31 eV on Pt, in our DFT code. The log of the vibrations tells of the spins and the U.

Changing an isotope changes the masses and leaves the force constants alone, so the shifts show which atoms each line belongs to. The dynamical matrix was built again from the force constants that were calculated for the vibrations at Γ, with each of the elements below in turn given another mass, and modes were paired by the overlap of their eigenvectors. A star marks a pair whose squared overlap is under 0.7, where the new mass mixes neighbouring modes and the shift means little. The masses are physical constants.

| Element | Usual mass (amu) | Substituted mass (amu) |
| --- | --- | --- |
| Cr | 51.996 | 53.939 |

| cm⁻¹ | Symmetry | Cr's share (%), and shift with ⁵⁴Cr (cm⁻¹) |
| --- | --- | --- |
| 33.4 | A | 18, -0.11 |
| 42.2 | A | 14, -0.11 |
| 48.1 | A | 18, -0.16 |
| 62.1 | A | 28, -0.32 |
| 72.9 | A | 6, -0.08 |
| 74.8 | A | 26, -0.36 |
| 86.9 | A | 20, -0.32 |
| 99.6 | A | 25, -0.47 |
| 102.3 | A | 3, -0.06 |
| 109.8 | A | 10, -0.21 |
| 111.9 | A | 6, -0.12 |
| 128.4 | A | 3, -0.08 |
| 129.5 | A | 7, -0.18 |
| 133.4 | A | 7, -0.18 |
| 138.9 | A | 5, -0.13 |
| 144.5 | A | 5, -0.15 |
| 149.7 | A | 11, -0.31 |
| 156.2 | A | 4, -0.12 |
| 161.4 | A | 5, -0.16 |
| 163.5 | A | 3, -0.08 |
| 169.6 | A | 7, -0.23 |
| 177.1 | A | 3, -0.11 |
| 179.4 | A | 4, -0.13 |
| 185.0 | A | 5, -0.17 |
| 191.3 | A | 6, -0.21 |
| 197.4 | A | 7, -0.25 |
| 205.9 | A | 4, -0.16 |
| 208.3 | A | 2, -0.09 |
| 218.1 | A | 10, -0.40 |
| 222.9 | A | 12, -0.49 |
| 229.2 | A | 19, -0.82 |
| 231.6 | A | 11, -0.52 |
| 234.3 | A | 18, -0.75 |
| 239.3 | A | 23, -0.99 |
| 243.9 | A | 10, -0.45 |
| 244.7 | A | 14, -0.63 |
| 246.2 | A | 5, -0.23 |
| 248.5 | A | 12, -0.54 |
| 250.7 | A | 17, -0.79 |
| 254.1 | A | 14, -0.63 |
| 260.2 | A | 14, -0.67 |
| 265.9 | A | 17, -0.83 |
| 268.6 | A | 9, -0.43 |
| 271.3 | A | 18, -0.91 |
| 275.7 | A | 12, -0.59 |
| 282.2 | A | 21, -1.06 |
| 290.8 | A | 3, -0.14 |
| 294.7 | A | 1, -0.07 |
| 301.0 | A | 2, -0.13 |
| 306.4 | A | 2, -0.09 |
| 314.1 | A | 3, -0.18 |
| 323.1 | A | 2, -0.11 |
| 332.5 | A | 3, -0.17 |
| 337.5 | A | 2, -0.14 |
| 342.5 | A | 4, -0.24 |
| 346.2 | A | 4, -0.24 |
| 351.0 | A | 8, -0.54 |
| 358.0 | A | 8, -0.52 |
| 368.1 | A | 20, -1.33 |
| 370.5 | A | 22, -1.47 |
| 391.3 | A | 17, -1.22 |
| 394.0 | A | 29, -2.13 |
| 400.1 | A | 21, -1.73 |
| 407.9 | A | 15, -1.00 |
| 413.6 | A | 42, -3.21 |
| 418.4 | A | 17, -1.30 |
| 433.8 | A | 34, -2.76 |
| 452.7 | A | 32, -2.62 |
| 465.5 | A | 25, -2.36 |
| 476.7 | A | 20, -1.45 |
| 478.6 | A | 2, -0.18 |
| 493.0 | A | 18, -2.02 |
| 493.5 | A | 17, -1.10 |
| 501.9 | A | 22, -1.85 |
| 505.3 | A | 2, -0.20 |
| 507.9 | A | 18, -1.83 |
| 508.2 | A | 17, -1.48 |
| 512.7 | A | 14, -1.18 |
| 517.3 | A | 23, -2.13 |
| 519.1 | A | 27, -2.52 |
| 521.8 | A | 22, -1.94 |
| 532.1 | A | 0, 0.00 |
| 537.7 | A | 19, -1.84 |
| 542.3 | A | 11, -1.05 |
| 552.0 | A | 22, -2.11 |
| 603.4 | A | 1, -0.19 |
| 604.2 | A | 5, -0.48 |
| 606.6 | A | 2, -0.22 |
| 609.7 | A | 9, -0.99 |
| 618.9 | A | 11, -1.20 |
| 628.1 | A | 7, -0.72 |
| 657.5 | A | 10, -1.63 |
| 663.3 | A | 24, -2.31 |
| 772.7 | A | 0, -0.02 |
| 781.4 | A | 0, -0.02 |
| 795.1 | A | 0, -0.02 |
| 842.5 | A | 0, -0.01 |
| 852.2 | A | 0, -0.03 |
| 919.0 | A | 1, -0.20 |

For a small change of mass, or a mode that the element dominates, and unless the mode mixes with a near one of its own symmetry, a shift is close to ω[√(1 − s(1 − m/m′)) − 1], where m and m′ are the two masses and s is the element's share of the kinetic energy. That is exact for a diatomic molecule, and for any mode to first order in the change of mass. For the mode at 414 cm⁻¹ (A) with ⁵⁴Cr that is 413.6 × [√(1 − 0.422 × 0.0360) − 1] = -3.15 cm⁻¹, against -3.21 from the whole matrix. The shifts are harmonic, and leave out the change of volume and the disorder of a mixture of isotopes.

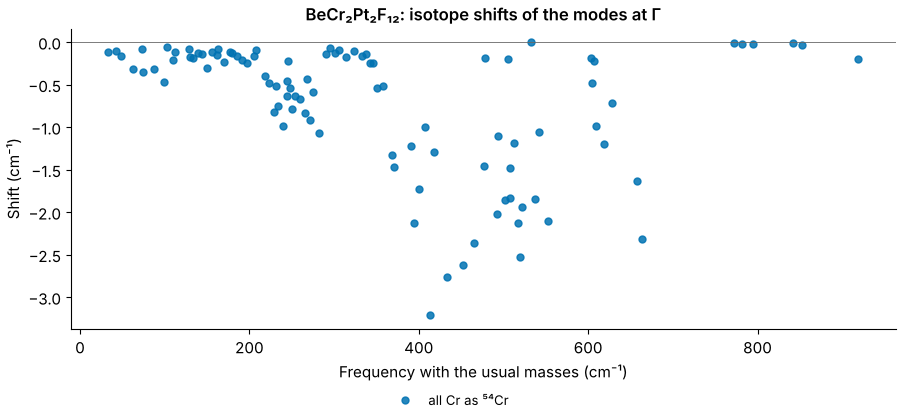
How far each real mode at Γ of polymorph S10 of BeCr2Pt2F12 moves when all atoms of one element are given another isotope's mass.
